# Vibrations at the zone centre, in DFT: Zn4Cu5Si2, polymorph F1

Zn4Cu5Si2 is treated as an alloy, with no charges.

The state of this polymorph that was run is F1-1.

## The relaxed cell

Frequencies are curvatures of the energy at its minimum, and a low one moves a lot with a small error in the structure. So the cell and the atoms were relaxed again with the settings that give the forces: r²SCAN+rVV10 in our DFT code, with projector-augmented waves up to 500 eV and a mesh of 6×6×4 k-points through Γ. All the runs here are without spin polarisation or spin–orbit coupling, so what follows holds for the unpolarised crystal only. Our DFT code's steps follow, between which the energy can also shift slightly as the basis follows the cell. The aim was forces under 0.004 eV/Å and stresses under 0.01 GPa.

| Step | Energy above the lowest (meV/atom) | Largest force component (eV/Å) | Pressure (GPa) |
| --- | --- | --- | --- |
| 1 | 0.654 | 0.0680 | 0.058 |
| 2 | 0.238 | 0.0356 | 0.054 |
| 3 | 0.008 | 0.0097 | -0.001 |
| 4 | 0.000 | 0.0024 | 0.003 |
| 5 | 0.000 | 0.0006 | 0.000 |

The volume went from 12.665 to 12.682 Å³ per atom. The total energy at rest is -4338.8239 eV per atom, which compares only with runs of the same build and settings. The space group is P2/m and the point group 2/m. The primitive cell that it returned, averaged over that symmetry, has these vectors, as rows in Å. They fix the Cartesian axes x, y and z of every tensor below:

```
 0.0000  -5.6314   0.0000
-5.8448   0.0000  -0.0050
-0.0038   0.0000  -8.4767
```

The conventional cell, to whose axes a, b and c the modes' labels refer, is:

```
-5.8448   0.0000  -0.0050
 0.0000  -5.6314   0.0000
 0.0038   0.0000   8.4767
```

| Atom | Fractional coordinates in the primitive cell |
| --- | --- |
| Si1 | 0.50000 0.75548 0.32699 |
| Si2 | 0.00000 0.22556 0.34393 |
| Si3 | 0.00000 0.77444 0.65607 |
| Si4 | 0.50000 0.24452 0.67301 |
| Cu1 | 0.74744 0.47865 0.19965 |
| Cu2 | 0.25254 0.50000 0.50000 |
| Cu3 | 0.25256 0.52135 0.80035 |
| Cu4 | 0.25276 0.98762 0.84013 |
| Cu5 | 0.74724 0.01238 0.15987 |
| Cu6 | 0.25276 0.01238 0.15987 |
| Cu7 | 0.25256 0.47865 0.19965 |
| Cu8 | 0.74724 0.98762 0.84013 |
| Cu9 | 0.74744 0.52135 0.80035 |
| Cu10 | 0.74746 0.50000 0.50000 |
| Zn1 | 0.50000 0.81842 0.62352 |
| Zn2 | 0.00000 0.21134 0.64921 |
| Zn3 | 0.50000 0.18158 0.37648 |
| Zn4 | 0.00000 0.78866 0.35079 |
| Zn5 | 0.50000 0.27665 0.99093 |
| Zn6 | 0.00000 0.72456 0.00888 |
| Zn7 | 0.50000 0.72335 0.00907 |
| Zn8 | 0.00000 0.27544 0.99112 |

On the 6×6×4 k-mesh, r²SCAN+rVV10 gives this structure no gap. The levels are filled as a metal's, with a Gaussian smearing of 0.1 eV, and the frequencies can depend on both that width and the mesh. The response to an electric field wasn't calculated, as that is done here only for gaps above 0.3 eV.

## Displaced cells and force constants

Each atom that symmetry doesn't relate to an earlier one was moved by 0.015 Å, in as many directions as its site's symmetry needs, and in both senses unless symmetry turns one into the other. That takes 39 cells, where there would be 132 without symmetry. Our DFT code returned these energies in eV (at zero smearing) and forces along x, y and z in eV/Å, with the shifts in Å:

```
at rest; energy -95454.126105
Si1 0.00045 0.00000 0.00057
Si2 -0.00036 0.00000 0.00035
Si3 0.00036 0.00000 -0.00035
Si4 -0.00045 0.00000 -0.00057
Cu1 -0.00010 -0.00003 0.00003
Cu2 0.00000 0.00025 0.00000
Cu3 0.00010 0.00003 -0.00003
Cu4 0.00001 0.00009 0.00009
Cu5 -0.00001 -0.00009 -0.00009
Cu6 -0.00001 0.00009 -0.00009
Cu7 -0.00010 0.00003 0.00003
Cu8 0.00001 -0.00009 0.00009
Cu9 0.00010 -0.00003 -0.00003
Cu10 0.00000 -0.00025 0.00000
Zn1 0.00010 0.00000 -0.00009
Zn2 -0.00016 0.00000 -0.00013
Zn3 -0.00010 0.00000 0.00009
Zn4 0.00016 0.00000 0.00013
Zn5 0.00009 0.00000 -0.00028
Zn6 -0.00007 0.00000 -0.00018
Zn7 -0.00009 0.00000 0.00028
Zn8 0.00007 0.00000 0.00018

Si1 moved by -0.01080 -0.01041 -0.00001; energy -95454.125148
Si1 0.10776 0.07150 0.00104
Si2 -0.01158 -0.01108 -0.00052
Si3 0.00137 -0.00506 -0.00037
Si4 -0.00581 0.00115 -0.00268
Cu1 -0.00078 0.00309 -0.00187
Cu2 -0.00982 -0.01016 0.01170
Cu3 -0.00034 -0.00046 0.00081
Cu4 -0.00062 -0.00060 0.00066
Cu5 -0.01534 -0.01517 0.01402
Cu6 0.00149 0.00429 0.00253
Cu7 -0.03244 -0.02625 -0.02009
Cu8 -0.00096 -0.00058 0.00133
Cu9 -0.00049 -0.00101 0.00079
Cu10 0.00078 0.00286 0.00154
Zn1 0.00087 0.00160 -0.00318
Zn2 0.00025 0.00034 0.00028
Zn3 -0.03377 0.00272 -0.00571
Zn4 0.00159 -0.01513 0.00119
Zn5 -0.00320 0.00116 -0.00076
Zn6 0.00098 -0.00366 0.00014
Zn7 0.00061 0.00127 -0.00105
Zn8 -0.00053 -0.00085 0.00020

Si1 moved by 0.01080 0.01041 0.00001; energy -95454.125144
Si1 -0.10726 -0.07354 -0.00123
Si2 0.01084 0.01114 0.00116
Si3 -0.00063 0.00508 -0.00030
Si4 0.00492 -0.00116 0.00156
Cu1 0.00040 -0.00298 0.00183
Cu2 0.01061 0.01140 -0.01273
Cu3 0.00056 0.00054 -0.00088
Cu4 0.00065 0.00078 -0.00050
Cu5 0.01439 0.01409 -0.01309
Cu6 -0.00130 -0.00426 -0.00289
Cu7 0.03424 0.02794 0.02178
Cu8 0.00095 0.00039 -0.00115
Cu9 0.00069 0.00095 -0.00085
Cu10 -0.00097 -0.00316 -0.00143
Zn1 -0.00059 -0.00157 0.00323
Zn2 -0.00055 -0.00034 -0.00053
Zn3 0.03224 -0.00246 0.00563
Zn4 -0.00131 0.01505 -0.00096
Zn5 0.00336 -0.00116 0.00021
Zn6 -0.00111 0.00366 -0.00052
Zn7 -0.00081 -0.00127 0.00144
Zn8 0.00068 0.00085 0.00022

Si1 moved by -0.00001 0.00000 -0.01500; energy -95454.124978
Si1 0.00163 0.00000 0.13292
Si2 0.00083 0.00000 0.00149
Si3 -0.00062 0.00000 -0.01018
Si4 -0.00339 0.00000 -0.01208
Cu1 -0.01635 0.01345 -0.00984
Cu2 0.01111 0.01098 -0.00685
Cu3 0.00070 0.00117 -0.00143
Cu4 0.00068 -0.00142 -0.00052
Cu5 0.01142 0.00894 -0.00891
Cu6 0.01142 -0.00894 -0.00891
Cu7 -0.01635 -0.01345 -0.00984
Cu8 0.00068 0.00142 -0.00052
Cu9 0.00070 -0.00117 -0.00143
Cu10 0.01111 -0.01098 -0.00685
Zn1 -0.00725 0.00000 -0.03883
Zn2 0.00041 0.00000 0.00031
Zn3 -0.00563 0.00000 0.00484
Zn4 0.00151 0.00000 0.00391
Zn5 0.00001 0.00000 -0.00478
Zn6 -0.00049 0.00000 -0.00453
Zn7 -0.00190 0.00000 -0.01798
Zn8 -0.00024 0.00000 -0.00001

Si1 moved by 0.00001 0.00000 0.01500; energy -95454.125248
Si1 -0.00144 0.00000 -0.13057
Si2 -0.00155 0.00000 -0.00088
Si3 0.00133 0.00000 0.00949
Si4 0.00249 0.00000 0.01091
Cu1 0.01663 -0.01390 0.00992
Cu2 -0.01064 -0.01000 0.00662
Cu3 -0.00049 -0.00108 0.00135
Cu4 -0.00069 0.00162 0.00069
Cu5 -0.01192 -0.00955 0.00900
Cu6 -0.01192 0.00955 0.00900
Cu7 0.01663 0.01390 0.00992
Cu8 -0.00069 -0.00162 0.00069
Cu9 -0.00049 0.00108 0.00135
Cu10 -0.01064 0.01000 0.00662
Zn1 0.00701 0.00000 0.03590
Zn2 -0.00071 0.00000 -0.00055
Zn3 0.00552 0.00000 -0.00455
Zn4 -0.00117 0.00000 -0.00368
Zn5 0.00012 0.00000 0.00424
Zn6 0.00039 0.00000 0.00414
Zn7 0.00187 0.00000 0.01994
Zn8 0.00035 0.00000 0.00042

Si2 moved by -0.01080 -0.01041 -0.00001; energy -95454.125116
Si1 -0.01077 -0.01116 0.00142
Si2 0.09533 0.08331 0.00886
Si3 -0.00540 0.00108 0.00010
Si4 0.00055 -0.00508 -0.00126
Cu1 0.00111 0.00172 0.00045
Cu2 -0.01212 -0.01210 -0.01170
Cu3 -0.00017 -0.00017 -0.00091
Cu4 -0.00078 -0.00083 -0.00057
Cu5 -0.01217 -0.01739 -0.01780
Cu6 0.00298 0.00271 -0.00118
Cu7 -0.02918 -0.02942 0.02471
Cu8 -0.00027 -0.00031 -0.00071
Cu9 -0.00097 -0.00110 -0.00073
Cu10 -0.00035 0.00325 -0.00141
Zn1 0.00030 0.00002 -0.00044
Zn2 0.00176 0.00086 0.00021
Zn3 0.00190 -0.01530 -0.00108
Zn4 -0.02915 0.00199 0.00044
Zn5 0.00115 -0.00332 -0.00014
Zn6 -0.00335 0.00107 0.00030
Zn7 -0.00072 -0.00082 0.00027
Zn8 0.00032 0.00099 0.00117

Si2 moved by 0.01080 0.01041 0.00001; energy -95454.125199
Si1 0.01166 0.01107 -0.00031
Si2 -0.09571 -0.08150 -0.01006
Si3 0.00612 -0.00105 -0.00074
Si4 -0.00145 0.00506 0.00016
Cu1 -0.00110 -0.00200 -0.00050
Cu2 0.01121 0.01176 0.01073
Cu3 0.00036 0.00021 0.00082
Cu4 0.00079 0.00101 0.00074
Cu5 0.01286 0.01809 0.01890
Cu6 -0.00317 -0.00229 0.00077
Cu7 0.02733 0.02793 -0.02291
Cu8 0.00031 0.00014 0.00089
Cu9 0.00115 0.00103 0.00067
Cu10 0.00056 -0.00390 0.00149
Zn1 -0.00010 -0.00001 0.00026
Zn2 -0.00212 -0.00085 -0.00032
Zn3 -0.00205 0.01543 0.00120
Zn4 0.03074 -0.00221 -0.00018
Zn5 -0.00099 0.00332 -0.00042
Zn6 0.00322 -0.00107 -0.00067
Zn7 0.00055 0.00082 0.00033
Zn8 -0.00018 -0.00099 -0.00085

Si2 moved by -0.00001 0.00000 -0.01500; energy -95454.125133
Si1 -0.00074 0.00000 0.00170
Si2 0.01317 0.00000 0.11916
Si3 0.00094 0.00000 -0.00939
Si4 -0.00048 0.00000 -0.01038
Cu1 0.01587 -0.01657 -0.01290
Cu2 -0.01017 -0.01008 -0.00489
Cu3 -0.00032 -0.00128 -0.00068
Cu4 -0.00022 0.00074 -0.00050
Cu5 -0.01273 -0.01462 -0.01391
Cu6 -0.01273 0.01462 -0.01391
Cu7 0.01587 0.01657 -0.01290
Cu8 -0.00022 -0.00074 -0.00050
Cu9 -0.00032 0.00128 -0.00068
Cu10 -0.01017 0.01008 -0.00489
Zn1 -0.00054 0.00000 0.00071
Zn2 0.00144 0.00000 -0.03174
Zn3 -0.00097 0.00000 0.00431
Zn4 0.00114 0.00000 0.00618
Zn5 0.00078 0.00000 -0.00515
Zn6 -0.00044 0.00000 -0.00505
Zn7 0.00007 0.00000 -0.00012
Zn8 0.00076 0.00000 -0.00448

Si2 moved by 0.00001 0.00000 0.01500; energy -95454.125289
Si1 0.00161 0.00000 -0.00067
Si2 -0.01303 0.00000 -0.11757
Si3 -0.00023 0.00000 0.00873
Si4 -0.00040 0.00000 0.00929
Cu1 -0.01667 0.01711 0.01314
Cu2 0.00978 0.01020 0.00478
Cu3 0.00048 0.00131 0.00058
Cu4 0.00028 -0.00058 0.00067
Cu5 0.01335 0.01517 0.01424
Cu6 0.01335 -0.01517 0.01424
Cu7 -0.01667 -0.01711 0.01314
Cu8 0.00028 0.00058 0.00067
Cu9 0.00048 -0.00131 0.00058
Cu10 0.00978 -0.01020 0.00478
Zn1 0.00076 0.00000 -0.00086
Zn2 -0.00173 0.00000 0.02912
Zn3 0.00075 0.00000 -0.00417
Zn4 -0.00095 0.00000 -0.00592
Zn5 -0.00064 0.00000 0.00461
Zn6 0.00033 0.00000 0.00469
Zn7 -0.00022 0.00000 0.00072
Zn8 -0.00068 0.00000 0.00521

Cu1 moved by 0.00000 -0.01500 0.00000; energy -95454.125437
Si1 0.02092 -0.01718 0.01396
Si2 0.02128 -0.01949 -0.01687
Si3 0.00096 -0.00090 -0.00166
Si4 -0.00011 -0.00106 0.00055
Cu1 -0.02787 0.08491 0.00622
Cu2 0.00068 -0.00212 -0.00004
Cu3 -0.00013 -0.00228 -0.00005
Cu4 -0.00008 0.00187 0.00003
Cu5 0.00197 0.00019 0.00013
Cu6 -0.00039 -0.00388 0.00002
Cu7 -0.00305 -0.00993 0.00031
Cu8 -0.00055 0.00054 0.00008
Cu9 0.00006 -0.00004 -0.00004
Cu10 -0.00089 0.00188 0.00022
Zn1 -0.00032 -0.00005 -0.00015
Zn2 -0.00053 -0.00030 -0.00029
Zn3 -0.00533 -0.00131 0.00419
Zn4 -0.00800 -0.00319 -0.00473
Zn5 -0.00747 -0.00720 -0.01191
Zn6 -0.00782 -0.00605 0.00829
Zn7 0.00849 -0.00682 -0.01034
Zn8 0.00820 -0.00759 0.01210

Cu1 moved by 0.00000 0.01500 0.00000; energy -95454.125496
Si1 -0.02090 0.01748 -0.01338
Si2 -0.02114 0.01914 0.01683
Si3 -0.00025 0.00090 0.00093
Si4 -0.00077 0.00107 -0.00170
Cu1 0.02788 -0.08513 -0.00630
Cu2 -0.00067 0.00262 0.00004
Cu3 0.00033 0.00234 0.00002
Cu4 0.00010 -0.00168 0.00015
Cu5 -0.00204 -0.00037 -0.00033
Cu6 0.00035 0.00407 -0.00018
Cu7 0.00283 0.01022 -0.00023
Cu8 0.00057 -0.00073 0.00008
Cu9 0.00014 -0.00003 -0.00004
Cu10 0.00091 -0.00238 0.00000
Zn1 0.00051 0.00005 -0.00002
Zn2 0.00023 0.00030 0.00004
Zn3 0.00536 0.00135 -0.00422
Zn4 0.00800 0.00311 0.00479
Zn5 0.00797 0.00736 0.01184
Zn6 0.00736 0.00591 -0.00830
Zn7 -0.00899 0.00696 0.01127
Zn8 -0.00777 0.00743 -0.01127

Cu1 moved by -0.01500 0.00000 -0.00001; energy -95454.125493
Si1 -0.02350 0.02414 -0.01634
Si2 -0.01894 0.02070 0.01623
Si3 -0.00057 0.00056 -0.00076
Si4 -0.00117 0.00011 0.00001
Cu1 0.08507 -0.02792 0.00519
Cu2 0.00143 -0.00034 -0.00011
Cu3 0.00033 -0.00021 0.00017
Cu4 0.00202 -0.00005 -0.00003
Cu5 -0.00780 -0.00175 -0.00124
Cu6 -0.00399 -0.00045 -0.00037
Cu7 0.00093 0.00296 -0.00002
Cu8 -0.00275 -0.00043 0.00008
Cu9 -0.00015 0.00001 0.00019
Cu10 0.00374 -0.00163 -0.00177
Zn1 0.00028 -0.00044 -0.00059
Zn2 -0.00036 -0.00018 -0.00027
Zn3 -0.00474 -0.00655 0.00516
Zn4 -0.00814 -0.00905 -0.00637
Zn5 -0.00421 -0.00841 -0.01067
Zn6 -0.00599 -0.00911 0.00928
Zn7 -0.00732 0.01009 0.01220
Zn8 -0.00419 0.00793 -0.00997

Cu1 moved by 0.01500 0.00000 0.00001; energy -95454.125435
Si1 0.02360 -0.02308 0.01664
Si2 0.01875 -0.02158 -0.01632
Si3 0.00128 -0.00058 0.00004
Si4 0.00028 -0.00009 -0.00117
Cu1 -0.08563 0.02781 -0.00452
Cu2 -0.00141 0.00083 0.00015
Cu3 -0.00012 0.00025 -0.00024
Cu4 -0.00199 0.00023 0.00021
Cu5 0.00875 0.00156 0.00123
Cu6 0.00394 0.00063 0.00020
Cu7 -0.00114 -0.00292 0.00009
Cu8 0.00276 0.00025 0.00010
Cu9 0.00034 -0.00006 -0.00027
Cu10 -0.00371 0.00114 0.00197
Zn1 -0.00010 0.00045 0.00042
Zn2 0.00006 0.00016 0.00000
Zn3 0.00478 0.00685 -0.00531
Zn4 0.00810 0.00861 0.00624
Zn5 0.00443 0.00865 0.01044
Zn6 0.00570 0.00877 -0.00927
Zn7 0.00700 -0.00974 -0.01125
Zn8 0.00435 -0.00815 0.01061

Cu1 moved by -0.00001 0.00000 -0.01500; energy -95454.125335
Si1 -0.01563 0.01395 -0.00936
Si2 0.01681 -0.01709 -0.01279
Si3 -0.00074 -0.00014 -0.00100
Si4 0.00074 0.00004 -0.00197
Cu1 0.00466 0.00625 0.10646
Cu2 -0.00016 0.00026 -0.00232
Cu3 0.00030 -0.00001 -0.00356
Cu4 -0.00012 0.00003 0.00283
Cu5 -0.00145 0.00015 0.00152
Cu6 0.00019 0.00005 0.00139
Cu7 -0.00016 -0.00025 0.00294
Cu8 -0.00025 -0.00019 -0.00333
Cu9 0.00033 -0.00003 0.00142
Cu10 -0.00164 -0.00019 -0.03366
Zn1 -0.00106 0.00042 0.00025
Zn2 0.00039 -0.00057 -0.00016
Zn3 0.00588 0.00510 -0.00402
Zn4 -0.00706 -0.00566 -0.00374
Zn5 -0.01050 -0.01278 -0.01325
Zn6 0.00893 0.00969 -0.00793
Zn7 0.01007 -0.01067 -0.00855
Zn8 -0.00955 0.01164 -0.01117

Cu1 moved by 0.00001 0.00000 0.01500; energy -95454.125291
Si1 0.01600 -0.01356 0.01040
Si2 -0.01690 0.01651 0.01325
Si3 0.00143 0.00010 0.00026
Si4 -0.00159 0.00001 0.00081
Cu1 -0.00495 -0.00625 -0.10478
Cu2 0.00016 0.00023 0.00235
Cu3 -0.00011 0.00006 0.00355
Cu4 0.00014 0.00016 -0.00265
Cu5 0.00139 -0.00033 -0.00178
Cu6 -0.00022 0.00015 -0.00156
Cu7 -0.00005 0.00029 -0.00290
Cu8 0.00026 0.00000 0.00348
Cu9 -0.00012 -0.00003 -0.00157
Cu10 0.00149 -0.00031 0.03116
Zn1 0.00122 -0.00037 -0.00047
Zn2 -0.00067 0.00052 -0.00013
Zn3 -0.00582 -0.00491 0.00402
Zn4 0.00713 0.00550 0.00390
Zn5 0.01124 0.01346 0.01329
Zn6 -0.00951 -0.01014 0.00787
Zn7 -0.01073 0.01116 0.00943
Zn8 0.01019 -0.01226 0.01206

Cu2 moved by -0.01080 -0.01041 -0.00001; energy -95454.125624
Si1 -0.01126 -0.00996 0.01615
Si2 -0.01343 -0.00963 -0.01341
Si3 0.00184 0.00159 -0.00044
Si4 0.00147 0.00192 0.00005
Cu1 0.00051 -0.00120 -0.00007
Cu2 0.05513 0.03963 -0.00095
Cu3 0.00184 0.00087 -0.00103
Cu4 -0.00219 0.00176 -0.00005
Cu5 0.00059 0.00023 -0.00027
Cu6 -0.00065 0.00051 -0.00038
Cu7 0.00353 0.00216 -0.00123
Cu8 0.00104 0.00093 -0.00020
Cu9 0.00153 -0.00217 -0.00014
Cu10 0.00208 -0.00834 -0.00002
Zn1 -0.02141 -0.01315 -0.01461
Zn2 -0.01794 -0.01331 0.01667
Zn3 -0.00270 0.00494 -0.00129
Zn4 0.00050 0.00434 0.00159
Zn5 -0.00022 -0.00034 -0.00045
Zn6 -0.00035 -0.00045 -0.00040
Zn7 0.00009 -0.00009 0.00026
Zn8 -0.00002 -0.00022 0.00023

Cu2 moved by 0.01080 0.01041 0.00001; energy -95454.125579
Si1 0.01139 0.00931 -0.01408
Si2 0.01362 0.01036 0.01503
Si3 -0.00097 -0.00170 -0.00014
Si4 -0.00248 -0.00181 -0.00104
Cu1 -0.00072 0.00112 0.00013
Cu2 -0.05507 -0.03898 0.00091
Cu3 -0.00161 -0.00079 0.00118
Cu4 0.00222 -0.00157 0.00022
Cu5 -0.00060 -0.00042 -0.00002
Cu6 0.00062 -0.00032 0.00020
Cu7 -0.00376 -0.00209 0.00115
Cu8 -0.00104 -0.00113 0.00040
Cu9 -0.00133 0.00209 0.00011
Cu10 -0.00206 0.00771 0.00000
Zn1 0.02035 0.01230 0.01355
Zn2 0.01866 0.01412 -0.01792
Zn3 0.00230 -0.00486 0.00143
Zn4 -0.00002 -0.00445 -0.00143
Zn5 0.00041 0.00033 -0.00009
Zn6 0.00021 0.00046 0.00003
Zn7 -0.00028 0.00006 0.00026
Zn8 0.00018 0.00024 0.00012

Cu2 moved by -0.00001 0.00000 -0.01500; energy -95454.125255
Si1 0.00972 0.00749 -0.00602
Si2 -0.00895 -0.00684 -0.00440
Si3 -0.00863 0.00724 -0.00527
Si4 0.00931 -0.00797 -0.00745
Cu1 -0.00023 -0.00007 -0.00232
Cu2 -0.00136 0.00020 0.11322
Cu3 -0.00182 0.00014 -0.03369
Cu4 -0.00032 0.00009 -0.00308
Cu5 0.00022 0.00041 0.00079
Cu6 -0.00035 0.00009 -0.00326
Cu7 -0.00187 -0.00008 -0.03113
Cu8 0.00022 -0.00060 0.00100
Cu9 -0.00003 0.00001 -0.00234
Cu10 -0.00002 -0.00024 0.00185
Zn1 -0.00982 -0.00760 -0.00235
Zn2 0.01159 0.00974 -0.00512
Zn3 -0.00981 0.00742 -0.00221
Zn4 0.01155 -0.00943 -0.00480
Zn5 0.00003 -0.00009 -0.00098
Zn6 0.00029 -0.00050 -0.00118
Zn7 -0.00018 0.00002 -0.00044
Zn8 0.00046 0.00056 -0.00082

Cu4 moved by 0.00000 -0.01500 0.00000; energy -95454.125486
Si1 0.00032 -0.00086 -0.00093
Si2 -0.00086 -0.00081 0.00103
Si3 -0.01344 -0.01084 -0.01490
Si4 -0.01382 -0.00757 0.00891
Cu1 -0.00024 0.00175 -0.00004
Cu2 0.00087 0.00175 -0.00002
Cu3 -0.00159 0.00031 0.00020
Cu4 0.00297 0.08338 0.00274
Cu5 0.00056 -0.00313 0.00011
Cu6 0.00000 0.00034 -0.00017
Cu7 0.00024 0.00067 0.00013
Cu8 0.00115 -0.01197 0.00043
Cu9 0.00063 -0.00401 0.00002
Cu10 -0.00049 0.00073 0.00048
Zn1 0.01077 -0.00745 0.01706
Zn2 0.01292 -0.00788 -0.01389
Zn3 0.00001 -0.00066 -0.00003
Zn4 0.00049 -0.00057 0.00046
Zn5 -0.01302 -0.00831 -0.01031
Zn6 -0.01231 -0.00893 0.01106
Zn7 0.01306 -0.00845 -0.01125
Zn8 0.01178 -0.00750 0.00890

Cu4 moved by 0.00000 0.01500 0.00000; energy -95454.125474
Si1 0.00060 0.00084 0.00211
Si2 0.00011 0.00084 -0.00030
Si3 0.01465 0.01111 0.01488
Si4 0.01245 0.00735 -0.00959
Cu1 0.00004 -0.00181 0.00010
Cu2 -0.00087 -0.00126 -0.00001
Cu3 0.00172 -0.00025 -0.00028
Cu4 -0.00277 -0.08306 -0.00331
Cu5 -0.00058 0.00294 -0.00025
Cu6 -0.00001 -0.00016 0.00009
Cu7 -0.00044 -0.00061 -0.00006
Cu8 -0.00115 0.01155 -0.00025
Cu9 -0.00045 0.00395 -0.00008
Cu10 0.00049 -0.00122 -0.00053
Zn1 -0.01024 0.00731 -0.01666
Zn2 -0.01365 0.00804 0.01413
Zn3 -0.00023 0.00065 0.00021
Zn4 -0.00016 0.00058 -0.00019
Zn5 0.01270 0.00815 0.00940
Zn6 0.01265 0.00910 -0.01188
Zn7 -0.01276 0.00829 0.01136
Zn8 -0.01211 0.00766 -0.00888

Cu4 moved by -0.01500 0.00000 -0.00001; energy -95454.125473
Si1 -0.00065 0.00021 0.00127
Si2 -0.00113 -0.00034 0.00011
Si3 -0.00614 -0.01104 -0.01315
Si4 -0.00994 -0.01199 0.01139
Cu1 0.00190 -0.00012 -0.00009
Cu2 -0.00197 -0.00089 -0.00031
Cu3 -0.00769 0.00205 -0.00137
Cu4 0.08565 0.00295 0.00047
Cu5 0.00126 0.00048 -0.00017
Cu6 -0.00015 0.00009 -0.00084
Cu7 -0.00286 0.00059 -0.00023
Cu8 0.00150 -0.00124 -0.00003
Cu9 -0.00388 0.00034 0.00018
Cu10 0.00114 -0.00056 0.00020
Zn1 -0.00202 0.00849 -0.01113
Zn2 -0.00617 0.01180 0.01341
Zn3 -0.00018 0.00009 0.00009
Zn4 -0.00042 0.00002 0.00018
Zn5 -0.01424 -0.01311 -0.01296
Zn6 -0.01072 -0.01136 0.01171
Zn7 -0.01090 0.01161 0.01223
Zn8 -0.01241 0.01195 -0.01096

Cu4 moved by 0.01500 0.00000 0.00001; energy -95454.125449
Si1 0.00156 -0.00024 -0.00010
Si2 0.00037 0.00038 0.00062
Si3 0.00696 0.01144 0.01294
Si4 0.00876 0.01143 -0.01195
Cu1 -0.00211 0.00006 0.00016
Cu2 0.00197 0.00137 0.00036
Cu3 0.00886 -0.00196 0.00145
Cu4 -0.08605 -0.00279 -0.00006
Cu5 -0.00126 -0.00066 0.00000
Cu6 0.00015 0.00010 0.00073
Cu7 0.00266 -0.00053 0.00029
Cu8 -0.00148 0.00106 0.00023
Cu9 0.00405 -0.00040 -0.00024
Cu10 -0.00113 0.00007 -0.00025
Zn1 0.00217 -0.00864 0.01113
Zn2 0.00580 -0.01142 -0.01328
Zn3 -0.00003 -0.00011 0.00008
Zn4 0.00075 0.00000 0.00009
Zn5 0.01396 0.01246 0.01181
Zn6 0.01086 0.01188 -0.01260
Zn7 0.01103 -0.01217 -0.01222
Zn8 0.01215 -0.01134 0.01081

Cu4 moved by -0.00001 0.00000 -0.01500; energy -95454.125380
Si1 0.00173 -0.00050 -0.00003
Si2 -0.00139 0.00013 -0.00022
Si3 -0.01274 -0.01218 -0.01415
Si4 0.01061 0.00759 -0.00937
Cu1 -0.00022 -0.00009 0.00275
Cu2 -0.00029 0.00036 -0.00316
Cu3 -0.00116 0.00026 0.00158
Cu4 0.00010 0.00311 0.09578
Cu5 -0.00009 0.00009 -0.00208
Cu6 -0.00082 0.00022 -0.01124
Cu7 -0.00011 0.00003 -0.00335
Cu8 -0.00013 -0.00042 0.00393
Cu9 -0.00019 -0.00013 0.00142
Cu10 -0.00029 -0.00012 0.00088
Zn1 -0.01217 0.01494 -0.01860
Zn2 0.01353 -0.01264 -0.01287
Zn3 0.00007 0.00036 -0.00103
Zn4 0.00096 0.00036 -0.00017
Zn5 -0.01200 -0.00941 -0.00667
Zn6 0.01222 0.01040 -0.00890
Zn7 0.01325 -0.01125 -0.00896
Zn8 -0.01086 0.00889 -0.00553

Cu4 moved by 0.00001 0.00000 0.01500; energy -95454.125391
Si1 -0.00080 0.00045 0.00118
Si2 0.00063 -0.00008 0.00095
Si3 0.01406 0.01287 0.01401
Si4 -0.01197 -0.00802 0.00854
Cu1 0.00001 0.00003 -0.00272
Cu2 0.00030 0.00013 0.00318
Cu3 0.00132 -0.00020 -0.00172
Cu4 -0.00034 -0.00293 -0.09594
Cu5 0.00008 -0.00028 0.00198
Cu6 0.00073 -0.00003 0.00990
Cu7 -0.00009 0.00003 0.00346
Cu8 0.00013 0.00026 -0.00375
Cu9 0.00039 0.00006 -0.00152
Cu10 0.00029 -0.00037 -0.00091
Zn1 0.01299 -0.01577 0.01925
Zn2 -0.01439 0.01324 0.01306
Zn3 -0.00031 -0.00039 0.00126
Zn4 -0.00061 -0.00033 0.00046
Zn5 0.01180 0.00909 0.00602
Zn6 -0.01191 -0.00998 0.00831
Zn7 -0.01295 0.01081 0.00926
Zn8 0.01066 -0.00858 0.00578

Zn1 moved by -0.01080 -0.01041 -0.00001; energy -95454.125568
Si1 0.00115 0.00156 -0.00468
Si2 -0.00017 0.00001 -0.00011
Si3 0.00237 -0.01528 -0.00101
Si4 -0.03413 0.00271 -0.00472
Cu1 -0.00027 -0.00037 -0.00052
Cu2 -0.01952 -0.01275 -0.01182
Cu3 -0.00771 -0.00454 0.00736
Cu4 0.00443 0.00247 0.00173
Cu5 -0.00001 -0.00047 0.00032
Cu6 -0.00013 -0.00045 -0.00021
Cu7 0.00036 0.00030 -0.00105
Cu8 -0.00757 -0.01302 -0.02011
Cu9 0.00128 0.00292 0.00072
Cu10 -0.00330 0.00541 -0.00188
Zn1 0.06828 0.03578 0.03339
Zn2 -0.00270 -0.00238 -0.00024
Zn3 -0.00266 0.00048 0.00263
Zn4 0.00065 -0.00236 0.00008
Zn5 -0.00082 0.00037 -0.00074
Zn6 0.00022 -0.00101 -0.00010
Zn7 0.00000 0.00057 0.00070
Zn8 0.00022 0.00005 0.00025

Zn1 moved by 0.01080 0.01041 0.00001; energy -95454.125526
Si1 -0.00032 -0.00161 0.00563
Si2 -0.00056 -0.00002 0.00083
Si3 -0.00158 0.01546 0.00022
Si4 0.03189 -0.00247 0.00328
Cu1 0.00007 0.00031 0.00057
Cu2 0.02084 0.01416 0.01274
Cu3 0.00845 0.00501 -0.00801
Cu4 -0.00442 -0.00244 -0.00143
Cu5 -0.00003 0.00027 -0.00047
Cu6 0.00012 0.00063 0.00003
Cu7 -0.00054 -0.00023 0.00114
Cu8 0.00731 0.01237 0.01933
Cu9 -0.00116 -0.00294 -0.00075
Cu10 0.00310 -0.00584 0.00184
Zn1 -0.06801 -0.03695 -0.03260
Zn2 0.00238 0.00238 -0.00004
Zn3 0.00243 -0.00047 -0.00238
Zn4 -0.00034 0.00236 0.00019
Zn5 0.00099 -0.00037 0.00018
Zn6 -0.00036 0.00101 -0.00027
Zn7 -0.00018 -0.00057 -0.00015
Zn8 -0.00007 -0.00004 0.00013

Zn1 moved by -0.00001 0.00000 -0.01500; energy -95454.125398
Si1 -0.00373 0.00000 -0.03542
Si2 -0.00085 0.00000 0.00113
Si3 -0.00122 0.00000 0.00391
Si4 -0.00826 0.00000 0.00423
Cu1 -0.00060 -0.00010 0.00040
Cu2 -0.01061 -0.00883 -0.00231
Cu3 0.00545 0.00433 -0.00410
Cu4 -0.01142 0.01740 -0.01923
Cu5 -0.00001 -0.00022 -0.00122
Cu6 -0.00001 0.00022 -0.00122
Cu7 -0.00060 0.00010 0.00040
Cu8 -0.01142 -0.01740 -0.01923
Cu9 0.00545 -0.00433 -0.00410
Cu10 -0.01061 0.00883 -0.00231
Zn1 0.04579 0.00000 0.09362
Zn2 -0.00032 0.00000 0.00101
Zn3 0.00329 0.00000 -0.00291
Zn4 -0.00005 0.00000 -0.00252
Zn5 -0.00043 0.00000 -0.00263
Zn6 0.00014 0.00000 -0.00282
Zn7 0.00023 0.00000 -0.00434
Zn8 -0.00021 0.00000 -0.00035

Zn1 moved by 0.00001 0.00000 0.01500; energy -95454.125396
Si1 0.00513 0.00000 0.03931
Si2 0.00012 0.00000 -0.00044
Si3 0.00196 0.00000 -0.00457
Si4 0.00753 0.00000 -0.00516
Cu1 0.00042 0.00003 -0.00032
Cu2 0.01083 0.00949 0.00225
Cu3 -0.00502 -0.00407 0.00393
Cu4 0.01081 -0.01633 0.01861
Cu5 -0.00002 0.00001 0.00107
Cu6 -0.00002 -0.00001 0.00107
Cu7 0.00042 -0.00003 -0.00032
Cu8 0.01081 0.01633 0.01861
Cu9 -0.00502 0.00407 0.00393
Cu10 0.01083 -0.00949 0.00225
Zn1 -0.04576 0.00000 -0.09494
Zn2 0.00001 0.00000 -0.00129
Zn3 -0.00367 0.00000 0.00316
Zn4 0.00036 0.00000 0.00276
Zn5 0.00062 0.00000 0.00206
Zn6 -0.00026 0.00000 0.00244
Zn7 -0.00040 0.00000 0.00482
Zn8 0.00033 0.00000 0.00073

Zn2 moved by -0.01080 -0.01041 -0.00001; energy -95454.125486
Si1 0.00084 0.00033 0.00097
Si2 0.00158 0.00087 0.00140
Si3 -0.02894 0.00199 0.00040
Si4 0.00097 -0.01515 0.00036
Cu1 -0.00037 -0.00051 0.00003
Cu2 -0.01829 -0.01447 0.01551
Cu3 -0.01227 -0.00822 -0.00936
Cu4 0.00371 0.00419 0.00121
Cu5 -0.00042 -0.00025 0.00073
Cu6 -0.00044 -0.00054 0.00024
Cu7 -0.00014 0.00009 0.00079
Cu8 -0.01207 -0.01484 0.01856
Cu9 0.00044 0.00353 -0.00126
Cu10 -0.00019 0.00465 0.00164
Zn1 -0.00243 -0.00237 -0.00020
Zn2 0.06981 0.04348 -0.02861
Zn3 0.00039 -0.00236 -0.00005
Zn4 -0.00195 0.00021 -0.00116
Zn5 0.00065 -0.00166 -0.00052
Zn6 -0.00103 0.00051 -0.00060
Zn7 -0.00012 -0.00003 0.00030
Zn8 0.00025 0.00056 -0.00038

Zn2 moved by 0.01080 0.01041 0.00001; energy -95454.125519
Si1 0.00005 -0.00034 0.00016
Si2 -0.00230 -0.00084 -0.00085
Si3 0.03095 -0.00221 -0.00114
Si4 -0.00193 0.01503 -0.00157
Cu1 0.00017 0.00045 0.00002
Cu2 0.01721 0.01410 -0.01447
Cu3 0.01167 0.00768 0.00861
Cu4 -0.00379 -0.00387 -0.00092
Cu5 0.00041 0.00007 -0.00088
Cu6 0.00041 0.00073 -0.00041
Cu7 -0.00008 -0.00004 -0.00072
Cu8 0.01268 0.01533 -0.01949
Cu9 -0.00012 -0.00363 0.00123
Cu10 0.00039 -0.00528 -0.00172
Zn1 0.00265 0.00238 0.00003
Zn2 -0.07027 -0.04234 0.02927
Zn3 -0.00060 0.00236 0.00024
Zn4 0.00225 -0.00021 0.00142
Zn5 -0.00047 0.00166 -0.00004
Zn6 0.00090 -0.00051 0.00023
Zn7 -0.00006 0.00003 0.00024
Zn8 -0.00010 -0.00056 0.00076

Zn2 moved by -0.00001 0.00000 -0.01500; energy -95454.125522
Si1 0.00101 0.00000 0.00099
Si2 -0.00002 0.00000 -0.02889
Si3 0.00068 0.00000 0.00572
Si4 0.00102 0.00000 0.00326
Cu1 -0.00024 -0.00019 0.00003
Cu2 0.01286 0.01145 -0.00494
Cu3 -0.00632 -0.00482 -0.00388
Cu4 0.01366 -0.01422 -0.01308
Cu5 0.00005 0.00024 -0.00040
Cu6 0.00005 -0.00024 -0.00040
Cu7 -0.00024 0.00019 0.00003
Cu8 0.01366 0.01422 -0.01308
Cu9 -0.00632 0.00482 -0.00388
Cu10 0.01286 -0.01145 -0.00494
Zn1 -0.00004 0.00000 0.00106
Zn2 -0.04015 0.00000 0.08248
Zn3 -0.00017 0.00000 -0.00257
Zn4 -0.00163 0.00000 -0.00284
Zn5 -0.00009 0.00000 -0.00287
Zn6 0.00014 0.00000 -0.00257
Zn7 0.00001 0.00000 -0.00002
Zn8 -0.00077 0.00000 -0.00922

Zn2 moved by 0.00001 0.00000 0.01500; energy -95454.125435
Si1 -0.00012 0.00000 0.00014
Si2 -0.00082 0.00000 0.03197
Si3 -0.00013 0.00000 -0.00639
Si4 -0.00196 0.00000 -0.00433
Cu1 0.00003 0.00014 0.00005
Cu2 -0.01324 -0.01128 0.00498
Cu3 0.00630 0.00470 0.00377
Cu4 -0.01305 0.01379 0.01285
Cu5 -0.00005 -0.00041 0.00024
Cu6 -0.00005 0.00041 0.00024
Cu7 0.00003 -0.00014 0.00005
Cu8 -0.01305 -0.01379 0.01285
Cu9 0.00630 -0.00470 0.00377
Cu10 -0.01324 0.01128 0.00498
Zn1 0.00024 0.00000 -0.00124
Zn2 0.04026 0.00000 -0.08389
Zn3 -0.00003 0.00000 0.00272
Zn4 0.00195 0.00000 0.00307
Zn5 0.00025 0.00000 0.00232
Zn6 -0.00028 0.00000 0.00220
Zn7 -0.00017 0.00000 0.00057
Zn8 0.00084 0.00000 0.00908

Zn5 moved by -0.01080 -0.01041 -0.00001; energy -95454.125332
Si1 -0.00282 0.00115 0.00054
Si2 0.00070 -0.00331 0.00087
Si3 -0.00027 -0.00082 -0.00022
Si4 0.00025 0.00126 -0.00199
Cu1 -0.00931 -0.01090 -0.01736
Cu2 -0.00019 -0.00022 -0.00009
Cu3 0.00189 0.00148 -0.00018
Cu4 -0.01847 -0.01445 -0.01439
Cu5 0.00026 0.00344 0.00173
Cu6 -0.01570 -0.01459 0.01645
Cu7 0.00273 0.00048 0.00136
Cu8 -0.00137 0.00350 -0.00211
Cu9 -0.01223 -0.01137 0.01550
Cu10 0.00005 -0.00020 -0.00002
Zn1 -0.00081 0.00037 -0.00047
Zn2 0.00041 -0.00166 -0.00026
Zn3 -0.00002 0.00057 0.00031
Zn4 0.00013 -0.00003 0.00019
Zn5 0.07931 0.06293 0.00196
Zn6 -0.00369 -0.00368 -0.00029
Zn7 -0.02299 0.00271 -0.00146
Zn8 0.00214 -0.01664 -0.00008

Zn5 moved by 0.01080 0.01041 0.00001; energy -95454.125362
Si1 0.00374 -0.00117 0.00062
Si2 -0.00144 0.00332 -0.00015
Si3 0.00100 0.00082 -0.00043
Si4 -0.00118 -0.00128 0.00075
Cu1 0.00872 0.01034 0.01650
Cu2 0.00019 0.00071 0.00009
Cu3 -0.00157 -0.00153 0.00001
Cu4 0.01958 0.01551 0.01559
Cu5 -0.00045 -0.00352 -0.00181
Cu6 0.01661 0.01561 -0.01774
Cu7 -0.00286 -0.00055 -0.00117
Cu8 0.00121 -0.00360 0.00220
Cu9 0.01186 0.01077 -0.01464
Cu10 -0.00007 -0.00031 0.00003
Zn1 0.00101 -0.00038 0.00029
Zn2 -0.00072 0.00166 -0.00001
Zn3 -0.00020 -0.00057 -0.00014
Zn4 0.00019 0.00004 0.00006
Zn5 -0.07922 -0.06369 -0.00231
Zn6 0.00357 0.00369 -0.00009
Zn7 0.02200 -0.00254 0.00194
Zn8 -0.00198 0.01666 0.00042

Zn5 moved by -0.00001 0.00000 -0.01500; energy -95454.125284
Si1 -0.00020 0.00000 -0.00393
Si2 -0.00015 0.00000 -0.00453
Si3 0.00031 0.00000 -0.00075
Si4 -0.00212 0.00000 -0.01882
Cu1 -0.01094 -0.01226 -0.01352
Cu2 -0.00013 0.00012 -0.00071
Cu3 0.01157 -0.01052 -0.00886
Cu4 -0.01218 -0.00960 -0.00623
Cu5 0.01247 -0.01162 -0.00930
Cu6 0.01247 0.01162 -0.00930
Cu7 -0.01094 0.01226 -0.01352
Cu8 -0.01218 0.00960 -0.00623
Cu9 0.01157 0.01052 -0.00886
Cu10 -0.00013 -0.00012 -0.00071
Zn1 -0.00052 0.00000 -0.00243
Zn2 -0.00048 0.00000 -0.00273
Zn3 0.00048 0.00000 -0.00455
Zn4 0.00019 0.00000 -0.00017
Zn5 0.00308 0.00000 0.10754
Zn6 -0.00017 0.00000 0.00138
Zn7 -0.00239 0.00000 0.00323
Zn8 0.00038 0.00000 0.00300

Zn5 moved by 0.00001 0.00000 0.01500; energy -95454.125303
Si1 0.00114 0.00000 0.00509
Si2 -0.00054 0.00000 0.00523
Si3 0.00040 0.00000 0.00009
Si4 0.00130 0.00000 0.01910
Cu1 0.01016 0.01150 0.01302
Cu2 0.00012 0.00039 0.00071
Cu3 -0.01189 0.01108 0.00912
Cu4 0.01259 0.01012 0.00646
Cu5 -0.01199 0.01098 0.00892
Cu6 -0.01199 -0.01098 0.00892
Cu7 0.01016 -0.01150 0.01302
Cu8 0.01259 -0.01012 0.00646
Cu9 -0.01189 -0.01108 0.00912
Cu10 0.00012 -0.00039 0.00071
Zn1 0.00075 0.00000 0.00226
Zn2 0.00017 0.00000 0.00246
Zn3 -0.00070 0.00000 0.00462
Zn4 0.00011 0.00000 0.00042
Zn5 -0.00276 0.00000 -0.10871
Zn6 0.00006 0.00000 -0.00176
Zn7 0.00236 0.00000 -0.00262
Zn8 -0.00026 0.00000 -0.00262

Zn6 moved by -0.01080 -0.01041 -0.00001; energy -95454.125389
Si1 0.00150 -0.00366 0.00026
Si2 -0.00365 0.00107 0.00007
Si3 0.00062 0.00100 0.00015
Si4 -0.00105 -0.00085 -0.00076
Cu1 -0.01025 -0.00937 0.01313
Cu2 -0.00030 -0.00020 -0.00010
Cu3 0.00256 0.00064 0.00109
Cu4 -0.01627 -0.01556 0.01638
Cu5 -0.00069 0.00321 -0.00174
Cu6 -0.01745 -0.01421 -0.01439
Cu7 0.00185 0.00139 -0.00017
Cu8 0.00039 0.00257 0.00165
Cu9 -0.00837 -0.01077 -0.01500
Cu10 -0.00007 -0.00048 0.00064
Zn1 0.00039 -0.00101 0.00005
Zn2 -0.00113 0.00052 0.00001
Zn3 0.00004 0.00004 -0.00011
Zn4 0.00034 0.00056 -0.00044
Zn5 -0.00355 -0.00369 -0.00036
Zn6 0.07380 0.06304 -0.00033
Zn7 0.00196 -0.01665 0.00051
Zn8 -0.02065 0.00242 -0.00055

Zn6 moved by 0.01080 0.01041 0.00001; energy -95454.125369
Si1 -0.00059 0.00365 0.00090
Si2 0.00292 -0.00106 0.00063
Si3 0.00011 -0.00099 -0.00088
Si4 0.00015 0.00085 -0.00034
Cu1 0.01059 0.00985 -0.01391
Cu2 0.00030 0.00069 0.00010
Cu3 -0.00243 -0.00045 -0.00126
Cu4 0.01542 0.01493 -0.01516
Cu5 0.00085 -0.00347 0.00164
Cu6 0.01639 0.01353 0.01324
Cu7 -0.00215 -0.00123 0.00032
Cu8 -0.00020 -0.00287 -0.00158
Cu9 0.00892 0.01118 0.01581
Cu10 0.00009 0.00001 -0.00064
Zn1 -0.00019 0.00101 -0.00024
Zn2 0.00081 -0.00051 -0.00028
Zn3 -0.00025 -0.00005 0.00028
Zn4 -0.00002 -0.00056 0.00072
Zn5 0.00371 0.00368 -0.00019
Zn6 -0.07383 -0.06226 -0.00018
Zn7 -0.00215 0.01665 0.00004
Zn8 0.02155 -0.00257 0.00098

Zn6 moved by -0.00001 0.00000 -0.01500; energy -95454.125404
Si1 0.00091 0.00000 -0.00375
Si2 0.00029 0.00000 -0.00452
Si3 0.00176 0.00000 -0.00501
Si4 -0.00045 0.00000 -0.00076
Cu1 0.00941 0.00849 -0.00801
Cu2 -0.00011 0.00004 -0.00100
Cu3 -0.00992 0.01139 -0.01138
Cu4 0.01193 0.01133 -0.00842
Cu5 -0.01108 0.00895 -0.00578
Cu6 -0.01108 -0.00895 -0.00578
Cu7 0.00941 -0.00849 -0.00801
Cu8 0.01193 -0.01133 -0.00842
Cu9 -0.00992 -0.01139 -0.01138
Cu10 -0.00011 -0.00004 -0.00100
Zn1 0.00022 0.00000 -0.00271
Zn2 -0.00074 0.00000 -0.00252
Zn3 -0.00002 0.00000 -0.00046
Zn4 -0.00065 0.00000 -0.00929
Zn5 -0.00006 0.00000 0.00129
Zn6 -0.00023 0.00000 0.09105
Zn7 -0.00043 0.00000 0.00309
Zn8 -0.00107 0.00000 0.00279

Zn6 moved by 0.00001 0.00000 0.01500; energy -95454.125431
Si1 -0.00001 0.00000 0.00492
Si2 -0.00105 0.00000 0.00523
Si3 -0.00105 0.00000 0.00468
Si4 -0.00043 0.00000 -0.00032
Cu1 -0.00915 -0.00809 0.00779
Cu2 0.00012 0.00042 0.00100
Cu3 0.01066 -0.01199 0.01184
Cu4 -0.01239 -0.01160 0.00878
Cu5 0.01068 -0.00883 0.00553
Cu6 0.01068 0.00883 0.00553
Cu7 -0.00915 0.00809 0.00779
Cu8 -0.01239 0.01160 0.00878
Cu9 0.01066 0.01199 0.01184
Cu10 0.00012 -0.00042 0.00100
Zn1 -0.00003 0.00000 0.00255
Zn2 0.00041 0.00000 0.00225
Zn3 -0.00019 0.00000 0.00062
Zn4 0.00091 0.00000 0.00901
Zn5 0.00022 0.00000 -0.00186
Zn6 0.00003 0.00000 -0.09199
Zn7 0.00026 0.00000 -0.00252
Zn8 0.00108 0.00000 -0.00244
```

The force constants are Φ(iα, jβ) = −ΔF(jβ)/Δu(iα), with the forces at rest taken off. In the first cell the force on Si1 changes by -0.12688 eV/Å along its shift, so its spring that way is 0.12688/0.015 = 8.459 eV/Å² from this one sense. The two senses are averaged, and symmetry supplies the other atoms.

An exact Φ is symmetric, and each row sums to zero over the atoms, since moving the whole crystal costs nothing. The raw one is asymmetric by 0.00014 eV/Å² in root mean square and 0.00071 at most, and its sums miss zero by up to 5.3e-05. Both faults were taken out. That repair, weighted by the masses and applied to a mode's eigenvector, measures the mode's noise, which is taken as no less than the root-mean-square asymmetry divided by the mode's mean mass, weighted by the squared displacements. For the lowest mode its size is 9.28e-06 eV/Å²/amu, which is worth 521.47 × √9.28e-06 = 1.6 cm⁻¹. A mode whose frequency is under its own noise can't be told from zero.

Each site's own block of Φ gives the springs that hold it when all other atoms stand still, and the frequencies at which it would rattle alone:

| Site | Atoms | Principal springs (eV/Å²) | Lone frequencies (cm⁻¹) |
| --- | --- | --- | --- |
| Si1 | 2 | 6.97 8.77 9.96 | 260 291 311 |
| Si2 | 2 | 7.38 7.92 9.36 | 267 277 301 |
| Cu1 | 4 | 3.74 7.11 7.55 | 126 174 180 |
| Cu2 | 2 | 3.78 5.10 7.55 | 127 148 180 |
| Cu4 | 4 | 5.40 5.82 6.44 | 152 158 166 |
| Zn1 | 2 | 3.25 3.49 9.34 | 116 121 197 |
| Zn2 | 2 | 3.29 4.12 8.74 | 117 131 191 |
| Zn5 | 2 | 6.08 7.07 7.48 | 159 171 176 |
| Zn6 | 2 | 6.02 6.10 6.83 | 158 159 169 |

## The modes

Dividing Φ by the square roots of the two masses gives the dynamical matrix, whose eigenvalues are the squared frequencies. Three are the crystal's rigid translations, which leaves 63 optical modes. The matrix was first split by the point group's representations, so that each mode has a label however close two frequencies lie. By symmetry the optical modes are 19Ag + 14Bg, allowed in Raman spectra alone; 12Au + 18Bu, allowed in infrared spectra alone.

For the highest mode the eigenvalue is 0.4370 eV/Å²/amu, and 521.47 × √0.4370 = 344.7 cm⁻¹. The number of atoms that take part is the inverse of the sum of the squares of their shares of the kinetic energy.

| Mode | cm⁻¹ | THz | Symmetry | Allowed in | Atoms taking part | Kinetic energy and motion |
| --- | --- | --- | --- | --- | --- | --- |
| 1 | 41.9 | 1.26 | Ag | Raman | 12.9 | Zn 52%, Cu 40% |
| 2 | 65.0 | 1.95 | Bg | Raman | 14.8 | Zn 51%, Cu 48% |
| 3 | 66.2 | 1.99 | Bu | infrared | 14.8 | Zn 54%, Cu 43% |
| 4 | 81.9 | 2.46 | Ag | Raman | 9.4 | Cu 71%, Zn 26% |
| 5 | 90.8 | 2.72 | Bg | Raman | 9.4 | Zn 54%, Cu 40% |
| 6 | 91.0 | 2.73 | Au | infrared | 9.7 | Zn 55%, Cu 43% |
| 7 | 92.6 | 2.78 | Bu | infrared | 7.7 | Zn 60%, Cu 38% |
| 8 | 97.6 | 2.93 | Au | infrared | 9.7 | Cu 58%, Zn 42% |
| 9 | 100.1 | 3.00 | Bg | Raman | 8.2 | Zn 58%, Cu 36% |
| 10 | 102.5 | 3.07 | Bu | infrared | 6.1 | Zn 75%, Cu 23% |
| 11 | 103.2 | 3.09 | Ag | Raman | 12.5 | Zn 55%, Cu 41% |
| 12 | 107.2 | 3.21 | Ag | Raman | 10.9 | Zn 63%, Cu 32% |
| 13 | 107.4 | 3.22 | Au | infrared | 14.3 | Cu 73%, Zn 18% |
| 14 | 114.3 | 3.43 | Ag | Raman | 15.6 | Zn 51%, Cu 48% |
| 15 | 116.3 | 3.49 | Bu | infrared | 10.9 | Cu 59%, Zn 37% |
| 16 | 118.1 | 3.54 | Ag | Raman | 14.6 | Cu 67%, Zn 31% |
| 17 | 118.4 | 3.55 | Bg | Raman | 9.8 | Cu 87% |
| 18 | 123.0 | 3.69 | Au | infrared | 11.1 | Cu 61%, Zn 36% |
| 19 | 128.9 | 3.86 | Bu | infrared | 11.2 | Cu 85% |
| 20 | 130.0 | 3.90 | Bg | Raman | 11.0 | Cu 90% |
| 21 | 132.7 | 3.98 | Ag | Raman | 15.1 | Cu 51%, Zn 45% |
| 22 | 133.0 | 3.99 | Bu | infrared | 15.1 | Cu 69%, Zn 24% |
| 23 | 133.1 | 3.99 | Bg | Raman | 11.8 | Cu 90% |
| 24 | 135.1 | 4.05 | Au | infrared | 12.2 | Cu 56%, Zn 40% |
| 25 | 138.4 | 4.15 | Bg | Raman | 5.0 | Zn 89% |
| 26 | 143.6 | 4.30 | Bu | infrared | 16.1 | Cu 55%, Zn 39% |
| 27 | 145.7 | 4.37 | Au | infrared | 16.2 | Cu 61%, Zn 31% |
| 28 | 147.5 | 4.42 | Bu | infrared | 5.1 | Zn 90% |
| 29 | 150.8 | 4.52 | Ag | Raman | 15.7 | Cu 67%, Zn 28% |
| 30 | 155.1 | 4.65 | Bg | Raman | 8.2 | Cu 96% |
| 31 | 160.3 | 4.81 | Au | infrared | 7.5 | Cu 88% |
| 32 | 161.6 | 4.85 | Ag | Raman | 12.5 | Cu 63%, Zn 32% |
| 33 | 165.5 | 4.96 | Bg | Raman | 10.5 | Cu 77%, Zn 20% |
| 34 | 166.8 | 5.00 | Ag | Raman | 7.6 | Zn 72%, Cu 26% |
| 35 | 168.3 | 5.05 | Au | infrared | 9.7 | Cu 86% |
| 36 | 170.7 | 5.12 | Bg | Raman | 8.9 | Cu 66%, Zn 33% |
| 37 | 174.2 | 5.22 | Bu | infrared | 7.8 | Zn 61%, Cu 38% |
| 38 | 175.8 | 5.27 | Au | infrared | 12.8 | Cu 53%, Zn 47% |
| 39 | 184.4 | 5.53 | Ag | Raman | 7.6 | Zn 67%, Cu 22% |
| 40 | 185.1 | 5.55 | Bu | infrared | 16.4 | Cu 50%, Zn 48% |
| 41 | 187.5 | 5.62 | Bu | infrared | 10.4 | Zn 52%, Cu 44% |
| 42 | 192.0 | 5.76 | Ag | Raman | 8.5 | Zn 63%, Cu 28% |
| 43 | 195.1 | 5.85 | Bg | Raman | 7.0 | Cu 86% |
| 44 | 199.0 | 5.97 | Bu | infrared | 10.6 | Zn 56%, Cu 30% |
| 45 | 200.2 | 6.00 | Bg | Raman | 9.9 | Zn 57%, Cu 34% |
| 46 | 212.3 | 6.36 | Ag | Raman | 8.1 | Zn 67%, Cu 31% |
| 47 | 217.5 | 6.52 | Ag | Raman | 13.1 | Zn 55%, Cu 38% |
| 48 | 218.2 | 6.54 | Bu | infrared | 14.1 | Cu 66%, Zn 32% |
| 49 | 219.8 | 6.59 | Au | infrared | 9.3 | Zn 60%, Cu 37% |
| 50 | 228.9 | 6.86 | Bu | infrared | 14.5 | Zn 57%, Cu 42% |
| 51 | 231.7 | 6.95 | Ag | Raman | 7.9 | Zn 65%, Cu 32% |
| 52 | 273.3 | 8.19 | Bu | infrared | 5.2 | Si 85%; stretches Zn–Si and Cu–Si |
| 53 | 276.3 | 8.28 | Au | infrared | 5.7 | Si 71%, Cu 27%; stretches Cu–Si and Zn–Si |
| 54 | 285.9 | 8.57 | Bg | Raman | 4.0 | Si 71%, Cu 24%; stretches Cu–Si and Zn–Si |
| 55 | 298.7 | 8.95 | Bg | Raman | 3.2 | Si 81%, Cu 16%; stretches Cu–Si and Zn–Si |
| 56 | 303.5 | 9.10 | Ag | Raman | 3.3 | Si 78%, Cu 17%; stretches Zn–Si and Cu–Si |
| 57 | 307.6 | 9.22 | Bu | infrared | 5.3 | Si 85%; stretches Cu–Si |
| 58 | 308.9 | 9.26 | Au | infrared | 4.1 | Si 90%; stretches Zn–Si and Cu–Si |
| 59 | 311.3 | 9.33 | Bu | infrared | 7.1 | Si 73%, Cu 18%; stretches Cu–Si and Zn–Si |
| 60 | 319.2 | 9.57 | Ag | Raman | 5.2 | Si 78%; stretches Cu–Si and Zn–Si |
| 61 | 329.5 | 9.88 | Ag | Raman | 5.5 | Si 84%; stretches Cu–Si and Zn–Si |
| 62 | 334.8 | 10.04 | Bu | infrared | 4.6 | Si 81%; stretches Cu–Si and Zn–Si |
| 63 | 344.7 | 10.33 | Ag | Raman | 4.2 | Si 89%; stretches Cu–Si |

The eigenvectors of the lowest and highest modes follow, weighted by mass and of unit length, with one partner of any degenerate set:

| Atom | 42 cm⁻¹ (Ag) | 65 cm⁻¹ (Bg) | 66 cm⁻¹ (Bu) | 335 cm⁻¹ (Bu) | 345 cm⁻¹ (Ag) |
| --- | --- | --- | --- | --- | --- |
| Si1 | -0.078 0.000 -0.082 | 0.000 -0.057 0.000 | 0.013 0.000 0.054 | 0.547 0.000 0.120 | 0.569 0.000 0.034 |
| Si2 | -0.104 0.000 0.124 | 0.000 -0.037 0.000 | 0.022 0.000 -0.099 | -0.263 0.000 -0.148 | -0.323 0.000 -0.118 |
| Si3 | 0.104 0.000 -0.124 | 0.000 0.037 0.000 | 0.022 0.000 -0.099 | -0.263 0.000 -0.148 | 0.323 0.000 0.118 |
| Si4 | 0.078 0.000 0.082 | 0.000 0.057 0.000 | 0.013 0.000 0.054 | 0.547 0.000 0.120 | -0.569 0.000 -0.034 |
| Cu1 | -0.281 -0.032 0.026 | 0.191 0.074 -0.010 | -0.069 -0.235 -0.002 | -0.070 0.059 -0.077 | -0.050 0.039 -0.074 |
| Cu2 | 0.000 0.025 0.000 | -0.263 0.000 0.013 | 0.061 0.000 -0.018 | 0.029 0.000 0.118 | 0.000 -0.009 0.000 |
| Cu3 | 0.281 0.032 -0.026 | -0.191 -0.074 0.010 | -0.069 -0.235 -0.002 | -0.070 0.059 -0.077 | 0.050 -0.039 0.074 |
| Cu4 | -0.132 0.033 0.007 | 0.197 -0.063 0.010 | 0.087 -0.194 0.016 | 0.005 -0.005 0.072 | 0.001 0.005 -0.066 |
| Cu5 | 0.132 -0.033 -0.007 | -0.197 0.063 -0.010 | 0.087 -0.194 0.016 | 0.005 -0.005 0.072 | -0.001 -0.005 0.066 |
| Cu6 | 0.132 0.033 -0.007 | 0.197 0.063 0.010 | 0.087 0.194 0.016 | 0.005 0.005 0.072 | -0.001 0.005 0.066 |
| Cu7 | -0.281 0.032 0.026 | -0.191 0.074 0.010 | -0.069 0.235 -0.002 | -0.070 -0.059 -0.077 | -0.050 -0.039 -0.074 |
| Cu8 | -0.132 -0.033 0.007 | -0.197 -0.063 -0.010 | 0.087 0.194 0.016 | 0.005 0.005 0.072 | 0.001 -0.005 -0.066 |
| Cu9 | 0.281 -0.032 -0.026 | 0.191 -0.074 -0.010 | -0.069 0.235 -0.002 | -0.070 -0.059 -0.077 | 0.050 0.039 0.074 |
| Cu10 | 0.000 -0.025 0.000 | 0.263 0.000 -0.013 | 0.061 0.000 -0.018 | 0.029 0.000 0.118 | 0.000 0.009 0.000 |
| Zn1 | 0.197 0.000 -0.218 | 0.000 -0.334 0.000 | -0.135 0.000 0.296 | -0.164 0.000 -0.091 | 0.140 0.000 0.028 |
| Zn2 | 0.221 0.000 0.275 | 0.000 -0.296 0.000 | -0.099 0.000 -0.287 | 0.073 0.000 0.011 | -0.084 0.000 0.027 |
| Zn3 | -0.197 0.000 0.218 | 0.000 0.334 0.000 | -0.135 0.000 0.296 | -0.164 0.000 -0.091 | -0.140 0.000 -0.028 |
| Zn4 | -0.221 0.000 -0.275 | 0.000 0.296 0.000 | -0.099 0.000 -0.287 | 0.073 0.000 0.011 | 0.084 0.000 -0.027 |
| Zn5 | 0.026 0.000 -0.151 | 0.000 0.180 0.000 | 0.062 0.000 -0.179 | -0.006 0.000 -0.021 | -0.005 0.000 0.014 |
| Zn6 | -0.012 0.000 0.166 | 0.000 0.155 0.000 | 0.054 0.000 0.188 | 0.010 0.000 0.012 | -0.008 0.000 -0.005 |
| Zn7 | -0.026 0.000 0.151 | 0.000 -0.180 0.000 | 0.062 0.000 -0.179 | -0.006 0.000 -0.021 | 0.005 0.000 -0.014 |
| Zn8 | 0.012 0.000 -0.166 | 0.000 -0.155 0.000 | 0.054 0.000 0.188 | 0.010 0.000 0.012 | 0.008 0.000 0.005 |

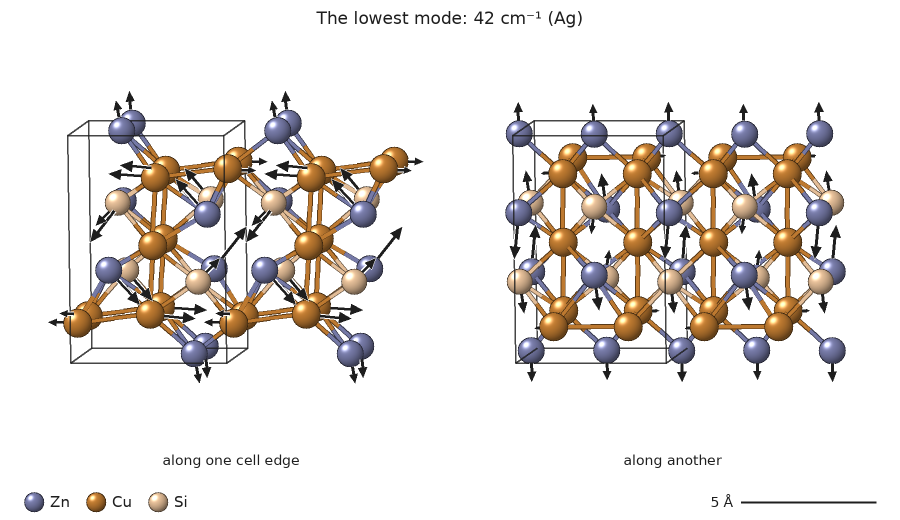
The lowest mode of polymorph F1 of Zn4Cu5Si2, at 42 cm⁻¹ (Ag). Its kinetic energy and motion: Zn 52%, Cu 40%. The arrows give the atoms' displacements, much enlarged and seen along two edges of the cell. Those under 15% of the largest are left out.

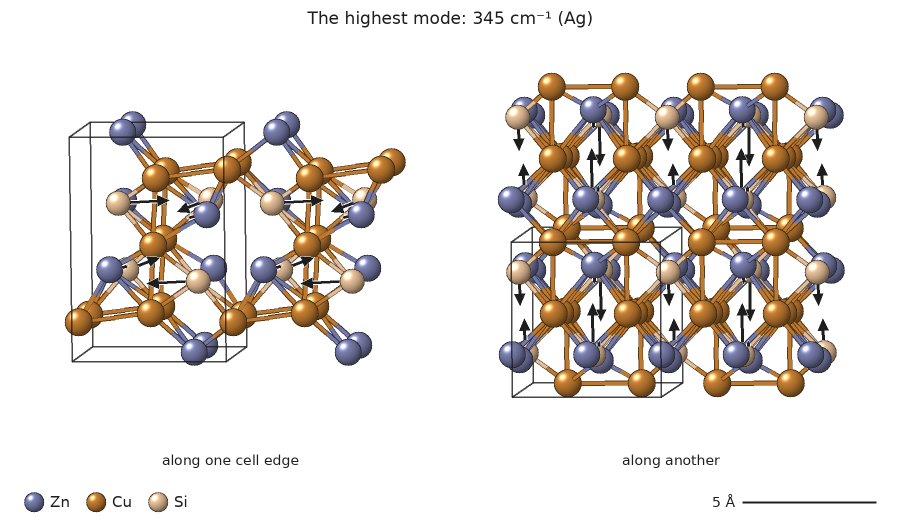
The highest mode of polymorph F1 of Zn4Cu5Si2, at 345 cm⁻¹ (Ag). Its kinetic energy and motion: Si 89%; stretches Cu–Si. The arrows give the atoms' displacements, much enlarged and seen along two edges of the cell. Those under 15% of the largest are left out.

## Convergence and error bars

To test the settings, a mode was frozen in, by 0.03 Å for the atom that moves most, in both senses. The table has its normal coordinate Q in Å √amu, and the returned forces projected on it, in eV/(Å √amu). The frequency is 521.47 times the root of (F₋ − F₊)/2Q.

| Mode | k-mesh | Cutoff (eV) | Q | F₊ | F₋ | cm⁻¹ |
| --- | --- | --- | --- | --- | --- | --- |
| 42 cm⁻¹ (Ag) | 6×6×4 | 500 | 0.68745 | -0.005671 | 0.003347 | 42.23 |
| 42 cm⁻¹ (Ag) | 9×9×6 | 500 | 0.68745 | -0.003550 | 0.005207 | 41.62 |
| 42 cm⁻¹ (Ag) | 6×6×4 | 650 | 0.68745 | -0.005686 | 0.003336 | 42.24 |
| 345 cm⁻¹ (Ag) | 6×6×4 | 500 | 0.27885 | -0.123115 | 0.120724 | 344.81 |
| 345 cm⁻¹ (Ag) | 9×9×6 | 500 | 0.27885 | -0.127368 | 0.113731 | 342.87 |
| 345 cm⁻¹ (Ag) | 6×6×4 | 650 | 0.27885 | -0.123058 | 0.120732 | 344.78 |

So the mode at 42 cm⁻¹ (Ag) moves by 0.61 for the finer mesh, 0.01 for the higher cutoff, 0.33 for freezing the mode in place of single atoms and 0.03 for the noise in the force constants, which add in quadrature to ±0.8 cm⁻¹.

So the mode at 345 cm⁻¹ (Ag) moves by 1.94 for the finer mesh, 0.03 for the higher cutoff, 0.10 for freezing the mode in place of single atoms and 0.01 for the noise in the force constants, which add in quadrature to ±2.0 cm⁻¹.

The error bars are numerical, and rounded up. They leave out the functional's own error, which is usually the larger, and all effects of temperature.

## Against the learned potential

The search for structures calculated the same modes in its learned interatomic potential, which is neither PET-MAD nor PET-OMat, and returned the frequencies in the last column.

| Place | DFT (cm⁻¹) | Potential (cm⁻¹) |
| --- | --- | --- |
| 1 | 42 | 40 |
| 2 | 65 | 68 |
| 3 | 66 | 70 |
| 4 | 82 | 86 |
| 5 | 91 | 88 |
| 6 | 91 | 89 |
| 7 | 93 | 92 |
| 8 | 98 | 94 |
| 9 | 100 | 94 |
| 10 | 102 | 95 |
| 11 | 103 | 99 |
| 12 | 107 | 103 |
| 13 | 107 | 106 |
| 14 | 114 | 109 |
| 15 | 116 | 111 |
| 16 | 118 | 113 |
| 17 | 118 | 116 |
| 18 | 123 | 120 |
| 19 | 129 | 122 |
| 20 | 130 | 125 |
| 21 | 133 | 125 |
| 22 | 133 | 127 |
| 23 | 133 | 128 |
| 24 | 135 | 131 |
| 25 | 138 | 131 |
| 26 | 144 | 137 |
| 27 | 146 | 137 |
| 28 | 148 | 141 |
| 29 | 151 | 147 |
| 30 | 155 | 147 |
| 31 | 160 | 153 |
| 32 | 162 | 154 |
| 33 | 165 | 158 |
| 34 | 167 | 161 |
| 35 | 168 | 162 |
| 36 | 171 | 163 |
| 37 | 174 | 166 |
| 38 | 176 | 166 |
| 39 | 184 | 176 |
| 40 | 185 | 178 |
| 41 | 188 | 180 |
| 42 | 192 | 184 |
| 43 | 195 | 187 |
| 44 | 199 | 190 |
| 45 | 200 | 195 |
| 46 | 212 | 206 |
| 47 | 217 | 208 |
| 48 | 218 | 211 |
| 49 | 220 | 214 |
| 50 | 229 | 221 |
| 51 | 232 | 224 |
| 52 | 273 | 265 |
| 53 | 276 | 270 |
| 54 | 286 | 277 |
| 55 | 299 | 294 |
| 56 | 304 | 295 |
| 57 | 308 | 299 |
| 58 | 309 | 301 |
| 59 | 311 | 303 |
| 60 | 319 | 306 |
| 61 | 329 | 319 |
| 62 | 335 | 328 |
| 63 | 345 | 334 |

Paired in order of frequency, the learned potential's 63 optical modes differ from DFT's by 7 cm⁻¹ in root mean square, and by 13 at most. Above 100 cm⁻¹ the potential is 3.9% lower at the median. Its lowest is 40 cm⁻¹ and its highest 334. Each method is on its own relaxed cell.

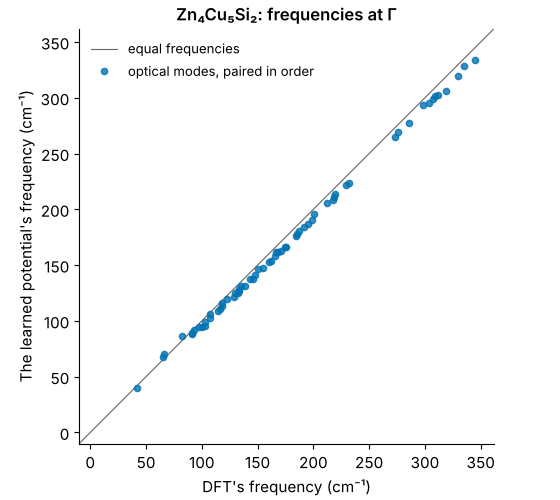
The optical frequencies at Γ of polymorph F1 of Zn4Cu5Si2, in the learned potential against DFT, paired in order of frequency and not by symmetry. An imaginary frequency is drawn as negative.

```
Our DFT code, r²SCAN+rVV10, a relaxation of the cell and the atoms: 22 atoms (P2/m at rest), 6×6×4 k-points, 500 eV, 6 s on one NVIDIA H100 GPU
Our DFT code, r²SCAN+rVV10, the forces and stress at rest: 22 atoms (P2/m at rest), 6×6×4 k-points, 500 eV, 4 s on one NVIDIA H100 GPU
Our DFT code, r²SCAN+rVV10, the forces of a displaced cell: 22 atoms (P2/m at rest), 6×6×4 k-points, 500 eV, 4 s (median of 39 runs) on one NVIDIA H100 GPU
Our DFT code, r²SCAN+rVV10, the forces of a frozen mode: 22 atoms (P2/m at rest), 6×6×4 k-points, 500 eV, 4 s (median of 4 runs) on one NVIDIA H100 GPU
Our DFT code, r²SCAN+rVV10, the forces of a frozen mode: 22 atoms (P2/m at rest), 9×9×6 k-points, 500 eV, 5 s (median of 4 runs) on one NVIDIA H100 GPU
Our DFT code, r²SCAN+rVV10, the forces of a frozen mode: 22 atoms (P2/m at rest), 6×6×4 k-points, 650 eV, 4 s (median of 4 runs) on one NVIDIA H100 GPU
```

## Limits

Only Γ was calculated, so these modes say nothing of distortions that enlarge the cell. They are harmonic, at 0 K.
